# Raman spectrum: Ga3CoCl6, polymorph S1

The nominal charges in Ga3CoCl6 are Ga +1, Co +3 and Cl -1.

## The Raman tensors

A vibration scatters light if it changes the polarisability. The modes are from r²SCAN+rVV10. Third-order perturbation theory in r²SCAN, in our DFT code, gives how a shift of each atom changes the cell's polarisability. It also gives an estimate of its own error.

It returned these slopes of the polarisability in Å², for a shift of each atom along each axis, and 0.126 Å² as its estimate of any one's error. They were then made to sum to zero over the atoms, and averaged over the symmetry.

| Atom | Shift | xx | yy | zz | yz | xz | xy |
| --- | --- | --- | --- | --- | --- | --- | --- |
| Cl1 | x | 5.7629 | 6.7185 | 2.1234 | -2.1200 | -1.9787 | 1.9455 |
| Cl1 | y | 0.4882 | 4.0704 | 2.2018 | -2.1049 | 0.1436 | 2.2749 |
| Cl1 | z | -5.4908 | -3.0862 | -7.0962 | -0.6306 | -0.4298 | -0.9417 |
| Cl2 | x | -8.5379 | -1.6507 | -2.9685 | -0.6923 | -2.9291 | -0.0788 |
| Cl2 | y | 4.4981 | 4.0318 | 0.7380 | -1.1544 | 1.5712 | -0.6909 |
| Cl2 | z | -4.5029 | -4.0741 | -7.0962 | -0.0570 | 0.7611 | 1.5121 |
| Cl3 | x | -1.3541 | -0.9388 | 0.8451 | -0.5830 | -1.2175 | -1.6351 |
| Cl3 | y | -4.7547 | -8.3338 | -2.9398 | -2.8660 | 1.6805 | 2.5451 |
| Cl3 | z | -2.8718 | -5.7052 | -7.0962 | 0.6876 | -0.3312 | -0.5703 |
| Cl4 | x | -4.6808 | -2.7824 | -1.4315 | -0.4330 | 2.0651 | 0.3423 |
| Cl4 | y | 1.7072 | 6.9354 | 7.5712 | -4.3637 | -1.2832 | -2.2193 |
| Cl4 | z | 2.8422 | -6.0317 | 1.5084 | 4.8239 | -0.5002 | 0.6717 |
| Cl5 | x | -1.7295 | -2.0236 | -5.8411 | -1.9296 | -3.4996 | -3.2470 |
| Cl5 | y | -4.4171 | -6.3675 | -5.0253 | 1.2011 | -2.7798 | -1.1231 |
| Cl5 | z | -3.2315 | 0.0420 | 1.5084 | -2.8451 | -3.9275 | -4.1783 |
| Cl6 | x | 8.3155 | 2.9008 | 7.2726 | 3.6379 | -2.0133 | -0.5030 |
| Cl6 | y | -0.6979 | 2.8398 | -2.5459 | -0.2852 | 2.7877 | 1.4372 |
| Cl6 | z | -4.3949 | 1.2054 | 1.5084 | -1.9787 | 4.4277 | 3.5066 |
| Co1 | x | 1.5846 | -1.5846 | 0.0000 | 3.6560 | 7.6723 | 3.2253 |
| Co1 | y | 3.2253 | -3.2253 | 0.0000 | 7.6723 | -3.6560 | -1.5846 |
| Co1 | z | 17.4965 | 17.4965 | 21.1181 | 0.0000 | 0.0000 | 0.0000 |
| Ga1 | x | 0.7650 | -0.0908 | 0.7862 | -0.5736 | 1.5173 | 0.9138 |
| Ga1 | y | 0.7424 | 2.6355 | -1.7875 | -0.2501 | 0.4503 | 0.0017 |
| Ga1 | z | -0.3532 | 0.4553 | -1.4517 | 1.8859 | -0.2307 | -0.9898 |
| Ga2 | x | -2.3311 | -0.9313 | 1.1549 | -1.2465 | 0.1384 | -0.2955 |
| Ga2 | y | -0.2899 | -0.8152 | 1.5746 | 1.1289 | -0.2225 | -1.1261 |
| Ga2 | z | -0.6040 | 0.7061 | -1.4517 | -1.1428 | -1.5179 | 0.8450 |
| Ga3 | x | 2.2054 | 0.3829 | -1.9411 | 0.2842 | 0.2452 | -0.6675 |
| Ga3 | y | -0.5017 | -1.7711 | 0.2128 | 1.0221 | 1.3081 | 0.4851 |
| Ga3 | z | 1.1104 | -1.0083 | -1.4517 | -0.7431 | 1.7486 | 0.1448 |

Summing over the atoms with a mode's eigenvector, over the roots of the masses, gives its Raman tensor, in Å²/√amu. A degenerate mode has one for each partner.

| cm⁻¹ | Symmetry | xx | yy | zz | yz | xz | xy |
| --- | --- | --- | --- | --- | --- | --- | --- |
| 82.9 | A | 0.159 | 0.159 | -0.126 | 0.000 | 0.000 | 0.000 |
| 98.2 | E | -0.046 | 0.046 | 0.000 | -0.127 | 0.175 | 0.047 |
| 98.2 | E | -0.047 | 0.047 | 0.000 | -0.175 | -0.127 | -0.046 |
| 109.5 | A | 0.046 | 0.046 | 0.552 | 0.000 | 0.000 | 0.000 |
| 123.9 | E | -0.388 | 0.388 | 0.000 | -0.321 | -0.002 | 0.126 |
| 123.9 | E | 0.126 | -0.126 | 0.000 | -0.002 | 0.321 | 0.388 |
| 137.1 | E | -0.114 | 0.114 | 0.000 | -0.070 | 0.077 | 0.198 |
| 137.1 | E | 0.198 | -0.198 | 0.000 | 0.077 | 0.070 | 0.114 |
| 141.6 | A | -0.925 | -0.925 | 0.307 | 0.000 | 0.000 | 0.000 |
| 151.3 | E | -0.493 | 0.493 | 0.000 | -0.424 | 0.316 | 0.538 |
| 151.3 | E | -0.538 | 0.538 | 0.000 | -0.316 | -0.424 | -0.493 |
| 165.6 | A | 0.236 | 0.236 | 0.234 | 0.000 | 0.000 | 0.000 |
| 207.4 | E | -0.655 | 0.655 | 0.000 | -0.581 | 0.605 | 0.002 |
| 207.4 | E | 0.002 | -0.002 | 0.000 | 0.605 | 0.581 | 0.655 |
| 216.4 | A | -1.224 | -1.224 | -1.689 | 0.000 | 0.000 | 0.000 |
| 222.8 | E | -0.375 | 0.375 | 0.000 | -0.733 | -0.218 | 0.472 |
| 222.8 | E | 0.472 | -0.472 | 0.000 | -0.218 | 0.733 | 0.375 |
| 229.4 | A | 1.350 | 1.350 | -0.069 | 0.000 | 0.000 | 0.000 |
| 266.3 | A | -2.051 | -2.051 | -2.071 | 0.000 | 0.000 | 0.000 |
| 275.5 | E | -0.227 | 0.227 | 0.000 | -0.492 | -0.346 | -0.598 |
| 275.5 | E | 0.598 | -0.598 | 0.000 | 0.346 | -0.492 | -0.227 |
| 286.7 | E | -0.514 | 0.514 | 0.000 | -1.113 | 0.706 | 0.236 |
| 286.7 | E | -0.236 | 0.236 | 0.000 | -0.706 | -1.113 | -0.514 |
| 311.5 | A | 2.133 | 2.133 | 3.145 | 0.000 | 0.000 | 0.000 |
| 318.3 | E | 0.059 | -0.059 | 0.000 | -0.268 | 0.306 | 0.148 |
| 318.3 | E | 0.148 | -0.148 | 0.000 | 0.306 | 0.268 | -0.059 |
| 340.5 | A | -0.759 | -0.759 | -0.767 | 0.000 | 0.000 | 0.000 |

## The lines of a powder

A powder sees only a tensor's mean a and its anisotropy γ, summed in squares over any partners. The activity, here for each primitive cell, is 45a² + 7γ², and the depolarisation ratio is 3γ²/(45a² + 4γ²), which is 0.75 unless the mode keeps the whole symmetry. For the strongest line, at 312 cm⁻¹ (A), a² = 6.1009 and γ² = 1.0238 Å⁴/amu, so 45a² + 7γ² = 281.70. A line's area is the activity times (ν₀ − ν)⁴ (n + 1)/ν, where ν₀ is the laser's 18,797 cm⁻¹ and n is the mode's occupation, here 0.289 at 300 K. These modes include polar ones. Light that is sent straight back makes a wave along its own path, whose field mixes those modes and moves some of their scattering to other frequencies. So the waves were found for 300 directions, and each one's scattering was shared among the modes that it is made of, with a weight of 1/(1 + (Δ/15 cm⁻¹)⁴) for its distance Δ from each. That usually lowers a polar line's activity, and mixing can raise it. The depolarisation ratios are those of the plain tensors. For this line the activity that is seen becomes 236.09. As the share of the light that is sent straight back, this line's is 314 × 10⁻⁹ per cm and steradian.

| cm⁻¹ | Symmetry | a² | γ² | Activity (Å⁴/amu) | Activity seen | Depolarisation | Area (strongest = 100) | Kinetic energy and motion |
| --- | --- | --- | --- | --- | --- | --- | --- | --- |
| 82.9 | A | 0.0040 | 0.0813 | 0.751 | 0.616 | 0.48 | 2.4 | Cl 51%, Ga 49% |
| 98.2 | E | 0 | 0.308 | 2.15 | 2.10 | 0.75 | 6.1 | Ga 57%, Cl 42% |
| 109.5 | A | 0.0461 | 0.256 | 3.87 | 3.92 | 0.25 | 9.4 | Cl 74%, Ga 26% |
| 123.9 | E | 0 | 1.62 | 11.3 | 11.1 | 0.75 | 21.2 | Cl 69%, Ga 28% |
| 137.1 | E | 0 | 0.379 | 2.65 | 7.80 | 0.75 | 12.5 | Cl 78%, Ga 20% |
| 141.6 | A | 0.264 | 1.52 | 22.5 | 15.4 | 0.25 | 23.4 | Cl 68%, Ga 32% |
| 151.3 | E | 0 | 4.87 | 34.1 | 33.6 | 0.75 | 45.6 | Ga 46%, Cl 44% |
| 165.6 | A | 0.0553 | 0 | 2.49 | 1.97 | 0.00 | 2.3 | Ga 50%, Cl 38% |
| 207.4 | E | 0 | 6.79 | 47.5 | 41.3 | 0.75 | 33.1 | Cl 79%, Ga 21% |
| 216.4 | A | 1.90 | 0.216 | 87.1 | 83.5 | 0.01 | 62.5 | Cl 80%, Ga 18% |
| 222.8 | E | 0 | 5.69 | 39.9 | 38.6 | 0.75 | 27.5 | Cl 80%, Ga 18%; stretches Ga–Cl |
| 229.4 | A | 0.769 | 2.01 | 48.7 | 42.7 | 0.14 | 29.0 | Cl 91%; stretches Ga–Cl |
| 266.3 | A | 4.23 | 0.0004 | 190 | 131 | 0.00 | 70.3 | Cl 58%, Ga 25%, Co 16%; stretches Ga–Cl |
| 275.5 | E | 0 | 4.62 | 32.4 | 39.9 | 0.75 | 20.4 | Cl 59%, Ga 24%, Co 17%; stretches Ga–Cl |
| 286.7 | E | 0 | 12.3 | 86.4 | 69.2 | 0.75 | 33.2 | Cl 58%, Co 33%; stretches Ga–Cl and Co–Cl |
| 311.5 | A | 6.10 | 1.02 | 282 | 236 | 0.01 | 100.0 | Cl 77%; stretches Ga–Cl and Co–Cl |
| 318.3 | E | 0 | 1.15 | 8.02 | 45.4 | 0.75 | 18.6 | Cl 47%, Ga 33%, Co 20%; stretches Ga–Cl |
| 340.5 | A | 0.580 | 0.0001 | 26.1 | 12.8 | 0.00 | 4.8 | Co 46%, Ga 35%, Cl 19% |

The Raman tensors are static ones, which hold for a laser well below the crystal's electronic transitions. On its k-mesh, r²SCAN+rVV10 gives 2.06 eV for both the gap and the smallest direct gap. The r²SCAN run for the field gives a gap of 2.07 eV on its own mesh. HSE06 gives 3.59 eV, on the mesh of its run in a field. The laser's 2.33 eV lies within the range of these gaps, so the light may be absorbed, and the scattering may be resonant or nearly so.

These gaps are only a guide to where absorption starts, since semilocal functionals tend to make gaps too small, a k-mesh can miss the band edges, and excitons are left out. The modes' frequencies and symmetries don't depend on the laser, but the strengths are those of scattering far from resonance, and a spectrum measured with this laser may have different ones.

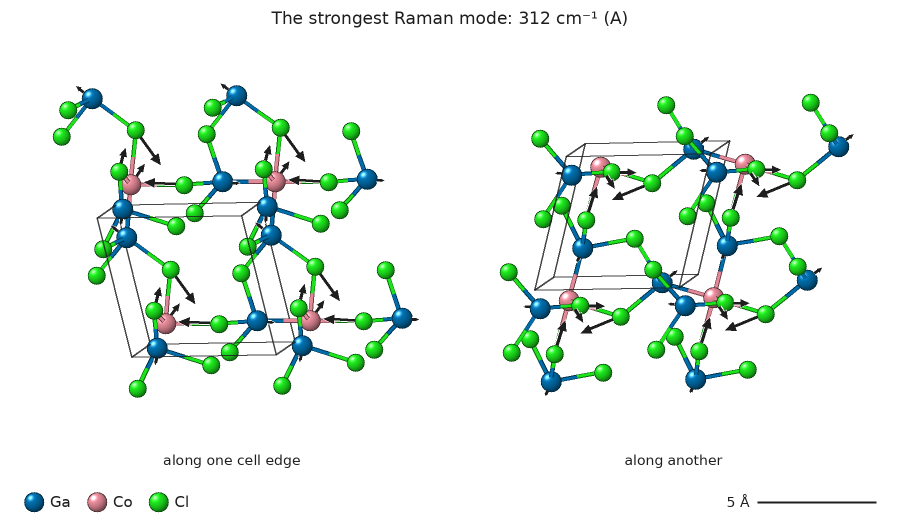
The strongest Raman mode of polymorph S1 of Ga3CoCl6, at 312 cm⁻¹ (A). Its kinetic energy and motion: Cl 77%; stretches Ga–Cl and Co–Cl. The arrows give the atoms' displacements, much enlarged and seen along two edges of the cell. Those under 15% of the largest are left out.

With each line a Lorentzian of 6 cm⁻¹, an assumed width, the spectrum's peaks are as follows, in % of the tallest.

| cm⁻¹ | Height |
| --- | --- |
| 83 | 3.1 |
| 98 | 7.3 |
| 110 | 11.0 |
| 124 | 22.8 |
| 142 | 31.0 |
| 151 | 47.0 |
| 165 | 5.4 |
| 208 | 39.9 |
| 216 | 69.9 |
| 222 | 44.1 |
| 229 | 37.0 |
| 266 | 71.1 |
| 275 | 29.5 |
| 287 | 36.5 |
| 312 | 100.0 |
| 340 | 6.3 |

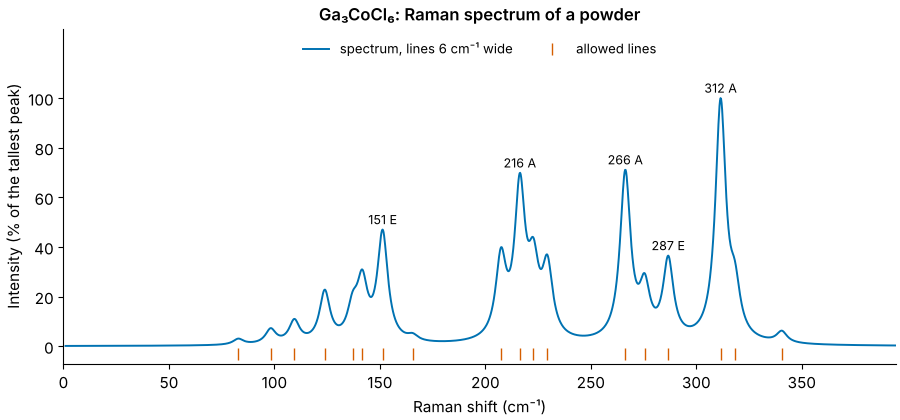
The Stokes Raman spectrum of a powder of polymorph S1 of Ga3CoCl6, for a laser at 532 nm and 300 K, with resonance left out, with an assumed width of 6 cm⁻¹. The ticks mark every real line that symmetry allows.

## Error bars

The program's estimate of 0.126 Å² is 1% of the largest slope, 21.1 Å². An area goes as a slope's square, so the strongest lines' areas are within about 2%, and weak lines' less well.

The error bars are numerical, and rounded up. They leave out the functional's own error, which is usually the larger, and all effects of temperature.

```
Our DFT code, r²SCAN, the Raman tensors by third-order perturbation theory: 10 atoms (R3 at rest), 4×4×4 k-points, 500 eV, 36 s on 16 CPU threads (Intel(R) Xeon(R) Processor)
```

## Limits

The polarisability is the static one. Widths are assumed, and overtones and longitudinal lines are left out.
